# Charges and bonding: Cs6SrCaEuHg2PbCl18, polymorph F1

The nominal charges in Cs6SrCaEuHg2PbCl18 are Cs +1, Sr +2, Ca +2, Eu +2, Hg +2, Pb +2 and Cl -1.

Values are for ordering F1-1 (P4bm) alone. It stands for 63% of this polymorph's weight at 300 K, which includes any orderings that have no DFT of their own.

Bader's analysis divides space at the surfaces across which the electron density has no gradient, so that each nucleus has a basin. The basins were found in the density of all electrons, rebuilt from the projector-augmented waves, with the weights of Yu and Trinkle in critic2. The smooth valence density was then added up in them, since a grid can't resolve the cusps at the nuclei.

The cell has 60 atoms, and these vectors in Å, which fix the axes x, y and z and all fractional coordinates: a₁ = (7.5904, 0.0000, 0.0000); a₂ = (0.0000, 7.5904, 0.0000); a₃ = (0.0000, 0.0000, 33.2139). The density is that of r²SCAN+rVV10 in VASP at 600 eV, on a 5×5×1 mesh of k-points, and is tabulated on a grid of 120×120×480 points. A Hubbard U − J of 5.7 eV on the f shell of Eu is added, as calculated in VASP for this composition, chosen within the range tried to match HSE06's gap, and the structure is kept as it was relaxed, without a U and with the relaxation's own spins. That relaxation ended with no gap. The spins are in the lowest collinear order that was found for a cell of 60 atoms, with opposed sublattices.

```
       N       E                     dE             d eps       ncg     rms          rms(c)
DAV:   1     0.812264186482E+04    0.81226E+04   -0.24382E+05 19485   0.172E+03
DAV:   2     0.112920505901E+04   -0.69934E+04   -0.65948E+04 19800   0.575E+02
DAV:   3    -0.928031558344E+03   -0.20572E+04   -0.19262E+04 30165   0.325E+02
DAV:   4    -0.122473072577E+04   -0.29670E+03   -0.29216E+03 30855   0.145E+02
DAV:   5    -0.124621193418E+04   -0.21481E+02   -0.21313E+02 32175   0.454E+01
DAV:   6    -0.124763199915E+04   -0.14201E+01   -0.14141E+01 32235   0.118E+01    0.747E+01
DAV:   7    -0.109804354613E+04    0.14959E+03   -0.38176E+01 26835   0.299E+01    0.527E+01
DAV:   8    -0.109329728902E+04    0.47463E+01   -0.22240E+01 31740   0.139E+01    0.400E+01
DAV:   9    -0.109303403969E+04    0.26325E+00   -0.58935E+00 31830   0.590E+00    0.384E+01
DAV:  10    -0.109370575617E+04   -0.67172E+00   -0.18421E+00 31995   0.471E+00    0.252E+01
DAV:  11    -0.109404834181E+04   -0.34259E+00   -0.46661E+00 28035   0.556E+00    0.245E+01
DAV:  12    -0.109397787903E+04    0.70463E-01   -0.85426E-01 30720   0.283E+00    0.196E+01
DAV:  13    -0.109402362431E+04   -0.45745E-01   -0.72950E-01 33255   0.194E+00    0.100E+01
DAV:  14    -0.109396744048E+04    0.56184E-01   -0.14879E-01 32355   0.125E+00    0.890E+00
DAV:  15    -0.109391801423E+04    0.49426E-01   -0.40596E-01 31980   0.197E+00    0.612E+00
DAV:  16    -0.109391792282E+04    0.91409E-04   -0.23406E-01 30180   0.154E+00    0.573E+00
DAV:  17    -0.109393455213E+04   -0.16629E-01   -0.58949E-02 32085   0.871E-01    0.345E+00
DAV:  18    -0.109394063376E+04   -0.60816E-02   -0.47293E-02 30735   0.770E-01    0.134E+00
DAV:  19    -0.109393808153E+04    0.25522E-02   -0.38119E-02 31410   0.467E-01    0.125E+00
DAV:  20    -0.109393918963E+04   -0.11081E-02   -0.17505E-02 32130   0.344E-01    0.805E-01
DAV:  21    -0.109393954005E+04   -0.35042E-03   -0.60143E-03 34260   0.241E-01    0.771E-01
DAV:  22    -0.109393905331E+04    0.48674E-03   -0.35706E-03 34065   0.165E-01    0.458E-01
DAV:  23    -0.109393837719E+04    0.67612E-03   -0.28636E-03 29895   0.183E-01    0.325E-01
DAV:  24    -0.109393789783E+04    0.47936E-03   -0.21252E-03 29325   0.123E-01    0.184E-01
DAV:  25    -0.109393775252E+04    0.14531E-03   -0.15321E-03 33015   0.103E-01    0.220E-01
DAV:  26    -0.109393761610E+04    0.13641E-03   -0.65099E-04 31290   0.744E-02    0.197E-01
DAV:  27    -0.109393751125E+04    0.10485E-03   -0.42690E-04 27600   0.655E-02    0.278E-01
DAV:  28    -0.109393727378E+04    0.23748E-03   -0.36958E-04 26055   0.719E-02    0.123E-01
DAV:  29    -0.109393718638E+04    0.87399E-04   -0.44957E-04 28890   0.721E-02    0.924E-02
DAV:  30    -0.109393721177E+04   -0.25385E-04   -0.43371E-04 27150   0.395E-02    0.726E-02
DAV:  31    -0.109393721452E+04   -0.27587E-05   -0.10357E-04 17325   0.264E-02
   1 F= -.10939372E+04 E0= -.10939184E+04  d E =-.376099E-01  mag=     0.0007
```

This is critic2's table, with the atoms in order of atomic number. Volumes are in bohr³, each of 0.14818 Å³. The last column has the valence electrons in each basin, and the columns cp, ncp and mult, which label the sites, aren't used. Nor are Pop and Lap, the sums of the whole density and its Laplacian, which the cusps spoil.

```
* Integrated atomic properties
# Integrable properties 1 to 4
# Id   cp   ncp   Name  Z   mult     Volume            Pop             Lap          electrons
  1    1    1      Cl   17  --   2.32126506E+02  1.71281112E+01  1.70935538E+00  7.72388068E+00
  2    2    2      Cl   17  --   2.39215203E+02  1.73320220E+01 -8.74225644E-01  7.79833179E+00
  3    3    3      Cl   17  --   2.24918123E+02  1.74317450E+01  5.12688545E-01  7.82055284E+00
  4    4    4      Cl   17  --   2.03533564E+02  1.75383233E+01  5.54988555E-02  7.63331557E+00
  5    5    5      Cl   17  --   2.26401648E+02  1.96397039E+01  8.47867521E+00  7.65896061E+00
  6    6    6      Cl   17  --   2.35955194E+02  2.21937864E+01  1.59794427E+01  7.81481428E+00
  7    7    7      Cl   17  --   2.43959383E+02  1.75091070E+01  6.48962033E-01  7.82368804E+00
  8    8    1      Cl   17  --   2.32126527E+02  1.71281111E+01  1.70936648E+00  7.72388047E+00
  9    9    8      Cl   17  --   2.04914025E+02  1.75153138E+01  4.26954456E-01  7.62271399E+00
  10   10   3      Cl   17  --   2.24918098E+02  1.74317452E+01  5.12684244E-01  7.82055254E+00
  11   11   9      Cl   17  --   2.43869549E+02  2.13318504E+01  1.76771105E+01  7.82630001E+00
  12   12   10     Cl   17  --   2.29438383E+02  1.75573864E+01  7.05578209E+00  7.67160415E+00
  13   13   2      Cl   17  --   2.39215223E+02  1.73320220E+01 -8.74220625E-01  7.79833212E+00
  14   14   7      Cl   17  --   2.43959476E+02  1.75091067E+01  6.48976405E-01  7.82368825E+00
  15   15   4      Cl   17  --   2.03533542E+02  1.75383237E+01  5.55001550E-02  7.63331531E+00
  16   16   8      Cl   17  --   2.04914036E+02  1.75153135E+01  4.26951271E-01  7.62271413E+00
  17   17   11     Cl   17  --   2.33144875E+02  2.04180292E+01  4.09781631E+01  7.73587277E+00
  18   18   12     Cl   17  --   2.34093010E+02  1.90936753E+01  1.70289377E+01  7.71739951E+00
  19   19   1      Cl   17  --   2.32126559E+02  1.71281105E+01  1.70937308E+00  7.72388080E+00
  20   20   2      Cl   17  --   2.39215189E+02  1.73320220E+01 -8.74225460E-01  7.79833173E+00
  21   21   3      Cl   17  --   2.24918108E+02  1.74317452E+01  5.12689577E-01  7.82055285E+00
  22   22   4      Cl   17  --   2.03533547E+02  1.75383238E+01  5.54995548E-02  7.63331545E+00
  23   23   5      Cl   17  --   2.26401562E+02  1.96397053E+01  8.47865409E+00  7.65895889E+00
  24   24   6      Cl   17  --   2.35957242E+02  2.21938245E+01  1.59862737E+01  7.81481848E+00
  25   25   7      Cl   17  --   2.43959417E+02  1.75091069E+01  6.48964678E-01  7.82368808E+00
  26   26   1      Cl   17  --   2.32126546E+02  1.71281108E+01  1.70936618E+00  7.72388065E+00
  27   27   8      Cl   17  --   2.04914029E+02  1.75153137E+01  4.26949839E-01  7.62271418E+00
  28   28   3      Cl   17  --   2.24918144E+02  1.74317450E+01  5.12695584E-01  7.82055295E+00
  29   29   9      Cl   17  --   2.43869678E+02  2.13318508E+01  1.76769823E+01  7.82629993E+00
  30   30   10     Cl   17  --   2.29438247E+02  1.75573897E+01  7.05692902E+00  7.67160570E+00
  31   31   2      Cl   17  --   2.39215250E+02  1.73320219E+01 -8.74227712E-01  7.79833213E+00
  32   32   7      Cl   17  --   2.43959478E+02  1.75091067E+01  6.48950216E-01  7.82368841E+00
  33   33   4      Cl   17  --   2.03533557E+02  1.75383235E+01  5.54983450E-02  7.63331557E+00
  34   34   8      Cl   17  --   2.04914054E+02  1.75153132E+01  4.26948946E-01  7.62271408E+00
  35   35   11     Cl   17  --   2.33142581E+02  2.04180025E+01  4.10108305E+01  7.73588238E+00
  36   36   12     Cl   17  --   2.34093096E+02  1.90936746E+01  1.70289783E+01  7.71740111E+00
  37   37   13     Ca   20  --   8.59539021E+01  1.82080367E+01  4.66032756E-01  8.41870436E+00
  38   38   13     Ca   20  --   8.59537669E+01  1.82080440E+01  4.66154742E-01  8.41869939E+00
  39   39   14     Sr   38  --   1.22660737E+02  5.26513206E+01 -1.63431191E-01  8.39132340E+00
  40   40   14     Sr   38  --   1.22660755E+02  5.26513196E+01 -1.63387449E-01  8.39132224E+00
  41   41   15     Cs   55  --   2.65567720E+02  5.37846409E+01 -2.85899796E+00  8.11734303E+00
  42   42   16     Cs   55  --   2.61312872E+02  8.41140444E+01 -1.33087769E+01  8.12350481E+00
  43   43   17     Cs   55  --   2.66538715E+02  9.65173254E+01 -1.93360866E+01  8.12164209E+00
  44   44   18     Cs   55  --   2.68145240E+02  1.64168291E+02 -4.46052525E+01  8.11483189E+00
  45   45   19     Cs   55  --   2.64992240E+02  5.37648775E+01 -3.89127097E+00  8.11887999E+00
  46   46   20     Cs   55  --   2.65703436E+02  1.00232270E+02 -1.91429088E+01  8.11953382E+00
  47   47   15     Cs   55  --   2.65567746E+02  5.37846410E+01 -2.85901486E+00  8.11734314E+00
  48   48   16     Cs   55  --   2.61312883E+02  8.41140443E+01 -1.33087410E+01  8.12350496E+00
  49   49   17     Cs   55  --   2.66538725E+02  9.65173254E+01 -1.93361402E+01  8.12164227E+00
  50   50   18     Cs   55  --   2.68145236E+02  1.64168291E+02 -4.46052958E+01  8.11483198E+00
  51   51   19     Cs   55  --   2.64992222E+02  5.37648775E+01 -3.89124034E+00  8.11888005E+00
  52   52   20     Cs   55  --   2.65703445E+02  1.00232270E+02 -1.91429342E+01  8.11953378E+00
  53   53   21     Eu   63  --   1.28377484E+02  6.35006632E+01  1.87360214E+00  1.53227176E+01
  54   54   21     Eu   63  --   1.28367402E+02  6.34972681E+01  1.86628699E+00  1.53222750E+01
  55   55   22     Hg   80  --   1.38415362E+02  4.66256302E+02 -3.95965911E+00  1.91320799E+01
  56   56   23     Hg   80  --   1.32589245E+02  9.20893616E+01  8.35280144E-01  1.90728335E+01
  57   57   22     Hg   80  --   1.38415693E+02  4.66256316E+02 -3.98075636E+00  1.91320831E+01
  58   58   23     Hg   80  --   1.32589236E+02  9.20893621E+01  8.35296463E-01  1.90728324E+01
  59   59   24     Pb   82  --   1.56288215E+02  9.11520758E+01 -8.07125881E+00  1.46769003E+01
  60   60   24     Pb   82  --   1.56288221E+02  9.11520757E+01 -8.07123381E+00  1.46769015E+01
------------------------------------------------------------------------------------------------
  Sum                            1.29135532E+04  3.33116241E+03 -1.59394098E-09  5.45999995E+02
```

critic2 took 18.3 s, reading the grids included, with 16 threads (Intel(R) Xeon(R) Processor).

The basins hold 546.000 of the cell's 546 valence electrons, and fill 1913.59 of its 1913.59 Å³. An atom's charge is the valence count that the calculation gives it, less the electrons N in its basin. Its radius is that of a sphere of the basin's volume.

The moments are sums of VASP's spin density in soft-edged spheres round the atoms, as large as can be without overlapping (radii Eu 1.24 Å). They miss the spin between the spheres, so they can lie below VASP's projected moments.

| Site | Atoms | Fractional position | Valence | N | Charge (e) | Volume (Å³) | Radius (Å) | Moment in a sphere (μB) |
| --- | --- | --- | --- | --- | --- | --- | --- | --- |
| Cs1 | 2 | 0.500 0.000 0.576 | 9 | 8.117 | +0.883 | 39.35 | 2.11 | 0.00, 0.00 |
| Cs2 | 2 | 0.000 0.500 0.091 | 9 | 8.123 | +0.877 | 38.72 | 2.10 | 0.00, 0.00 |
| Cs3 | 2 | 0.000 0.500 0.246 | 9 | 8.122 | +0.878 | 39.50 | 2.11 | 0.00, 0.00 |
| Cs4 | 2 | 0.500 0.000 0.758 | 9 | 8.115 | +0.885 | 39.73 | 2.12 | 0.00, 0.00 |
| Cs5 | 2 | 0.500 0.000 0.908 | 9 | 8.119 | +0.881 | 39.27 | 2.11 | 0.00, 0.00 |
| Cs6 | 2 | 0.000 0.500 0.427 | 9 | 8.120 | +0.880 | 39.37 | 2.11 | 0.00, 0.00 |
| Sr | 2 | 0.500 0.500 0.336 | 10 | 8.391 | +1.609 | 18.18 | 1.63 | 0.00, 0.00 |
| Ca | 2 | 0.500 0.500 0.168 | 10 | 8.419 | +1.581 | 12.74 | 1.45 | 0.00, 0.00 |
| Eu | 2 | 0.000 0.000 0.001 | 17 | 15.322 | +1.678 | 19.02 | 1.66 | +6.72, -6.72 |
| Hg1 | 2 | 0.000 0.000 0.833 | 20 | 19.132 | +0.868 | 20.51 | 1.70 | 0.00, 0.00 |
| Hg2 | 2 | 0.500 0.500 0.502 | 20 | 19.073 | +0.927 | 19.65 | 1.67 | 0.00, 0.00 |
| Pb | 2 | 0.000 0.000 0.667 | 16 | 14.677 | +1.323 | 23.16 | 1.77 | 0.00, 0.00 |
| Cl1 | 4 | 0.170 0.330 0.668 | 7 | 7.724 | -0.724 | 34.40 | 2.02 | 0.00, 0.00, 0.00, 0.00 |
| Cl2 | 4 | 0.821 0.321 0.003 | 7 | 7.798 | -0.798 | 35.45 | 2.04 | 0.00, 0.00, 0.00, 0.00 |
| Cl3 | 4 | 0.253 0.753 0.166 | 7 | 7.821 | -0.821 | 33.33 | 2.00 | 0.00, 0.00, 0.00, 0.00 |
| Cl4 | 4 | 0.750 0.750 0.501 | 7 | 7.633 | -0.633 | 30.16 | 1.93 | 0.00, 0.00, 0.00, 0.00 |
| Cl5 | 2 | 0.000 0.000 0.581 | 7 | 7.659 | -0.659 | 33.55 | 2.00 | 0.00, 0.00 |
| Cl6 | 2 | 0.500 0.500 0.085 | 7 | 7.815 | -0.815 | 34.97 | 2.03 | +0.01, -0.01 |
| Cl7 | 4 | 0.672 0.828 0.334 | 7 | 7.824 | -0.824 | 36.15 | 2.05 | 0.00, 0.00, 0.00, 0.00 |
| Cl8 | 4 | 0.750 0.250 0.836 | 7 | 7.623 | -0.623 | 30.37 | 1.94 | 0.00, 0.00, 0.00, 0.00 |
| Cl9 | 2 | 0.500 0.500 0.248 | 7 | 7.826 | -0.826 | 36.14 | 2.05 | 0.00, 0.00 |
| Cl10 | 2 | 0.000 0.000 0.753 | 7 | 7.672 | -0.672 | 34.00 | 2.01 | 0.00, 0.00 |
| Cl11 | 2 | 0.000 0.000 0.919 | 7 | 7.736 | -0.736 | 34.55 | 2.02 | -0.01, +0.01 |
| Cl12 | 2 | 0.500 0.500 0.421 | 7 | 7.717 | -0.717 | 34.69 | 2.02 | 0.00, 0.00 |

For an error bar the charges were found again in r²SCAN+U with lighter settings: 500 eV, a 2×2×1 mesh, a grid of 90×90×400 points and no rVV10.

```
* Integrated atomic properties
# Integrable properties 1 to 4
# Id   cp   ncp   Name  Z   mult     Volume            Pop             Lap          electrons
  1    1    1      Cl   17  --   2.31611545E+02  1.75452907E+01  5.48344368E-01  7.72482346E+00
  2    2    2      Cl   17  --   2.38556409E+02  2.23887279E+01  3.69158479E+00  7.80070289E+00
  3    3    3      Cl   17  --   2.24344577E+02  1.72023971E+01  1.45262671E-02  7.81792043E+00
  4    4    4      Cl   17  --   2.03059542E+02  1.66295934E+01 -4.33397804E-01  7.63568325E+00
  5    5    5      Cl   17  --   2.27255059E+02  1.80569746E+01 -9.29089582E+00  7.66382135E+00
  6    6    6      Cl   17  --   2.36493437E+02  2.22013768E+01 -1.74744647E-01  7.81798758E+00
  7    7    7      Cl   17  --   2.43397728E+02  1.67868589E+01 -8.48248499E-01  7.82157823E+00
  8    8    1      Cl   17  --   2.31611545E+02  1.75452907E+01  5.48344364E-01  7.72482346E+00
  9    9    8      Cl   17  --   2.04368069E+02  1.65868407E+01 -6.72697304E-01  7.62164754E+00
  10   10   3      Cl   17  --   2.24344577E+02  1.72023971E+01  1.45262822E-02  7.81792043E+00
  11   11   9      Cl   17  --   2.44341771E+02  2.03441298E+01  1.19320278E+00  7.82622662E+00
  12   12   10     Cl   17  --   2.30304383E+02  1.99960290E+01 -1.64716022E+00  7.67662831E+00
  13   13   2      Cl   17  --   2.38556409E+02  2.23887279E+01  3.69158480E+00  7.80070289E+00
  14   14   7      Cl   17  --   2.43397728E+02  1.67868589E+01 -8.48248507E-01  7.82157823E+00
  15   15   4      Cl   17  --   2.03059542E+02  1.66295934E+01 -4.33397804E-01  7.63568325E+00
  16   16   8      Cl   17  --   2.04368069E+02  1.65868407E+01 -6.72697303E-01  7.62164754E+00
  17   17   11     Cl   17  --   2.34006060E+02  1.79358498E+01 -7.99948857E+00  7.74330497E+00
  18   18   12     Cl   17  --   2.34909976E+02  1.77275468E+01  1.39286064E+01  7.72317321E+00
  19   19   1      Cl   17  --   2.31611545E+02  1.75452907E+01  5.48344368E-01  7.72482346E+00
  20   20   2      Cl   17  --   2.38556409E+02  2.23887279E+01  3.69158480E+00  7.80070289E+00
  21   21   3      Cl   17  --   2.24344577E+02  1.72023971E+01  1.45262666E-02  7.81792043E+00
  22   22   4      Cl   17  --   2.03059542E+02  1.66295934E+01 -4.33397805E-01  7.63568325E+00
  23   23   5      Cl   17  --   2.27255059E+02  1.80569746E+01 -9.29089582E+00  7.66382135E+00
  24   24   6      Cl   17  --   2.36493437E+02  2.22013768E+01 -1.74744647E-01  7.81798758E+00
  25   25   7      Cl   17  --   2.43397728E+02  1.67868589E+01 -8.48248503E-01  7.82157823E+00
  26   26   1      Cl   17  --   2.31611545E+02  1.75452907E+01  5.48344362E-01  7.72482346E+00
  27   27   8      Cl   17  --   2.04368069E+02  1.65868407E+01 -6.72697304E-01  7.62164754E+00
  28   28   3      Cl   17  --   2.24344577E+02  1.72023971E+01  1.45262841E-02  7.81792043E+00
  29   29   9      Cl   17  --   2.44341771E+02  2.03441298E+01  1.19320278E+00  7.82622662E+00
  30   30   10     Cl   17  --   2.30304383E+02  1.99960290E+01 -1.64716022E+00  7.67662831E+00
  31   31   2      Cl   17  --   2.38556409E+02  2.23887279E+01  3.69158480E+00  7.80070289E+00
  32   32   7      Cl   17  --   2.43397728E+02  1.67868589E+01 -8.48248507E-01  7.82157823E+00
  33   33   4      Cl   17  --   2.03059542E+02  1.66295934E+01 -4.33397805E-01  7.63568325E+00
  34   34   8      Cl   17  --   2.04368069E+02  1.65868407E+01 -6.72697305E-01  7.62164754E+00
  35   35   11     Cl   17  --   2.34006060E+02  1.79358498E+01 -7.99948857E+00  7.74330497E+00
  36   36   12     Cl   17  --   2.34909976E+02  1.77275468E+01  1.39286064E+01  7.72317321E+00
  37   37   13     Ca   20  --   8.62218308E+01  2.81687957E+01 -5.93634078E-01  8.42006134E+00
  38   38   13     Ca   20  --   8.62218308E+01  2.81687957E+01 -5.93634077E-01  8.42006134E+00
  39   39   14     Sr   38  --   1.22785643E+02  3.87739470E+01  8.39987704E-02  8.39022869E+00
  40   40   14     Sr   38  --   1.22785643E+02  3.87739470E+01  8.39987704E-02  8.39022869E+00
  41   41   15     Cs   55  --   2.65981192E+02  5.40869323E+01 -3.43817230E+00  8.11736494E+00
  42   42   16     Cs   55  --   2.61607017E+02  5.40393213E+01 -1.91640975E+00  8.12431090E+00
  43   43   17     Cs   55  --   2.66770664E+02  5.41457763E+01 -4.18983422E-01  8.11869148E+00
  44   44   18     Cs   55  --   2.68467074E+02  5.69945901E+01 -2.14549319E+00  8.11161829E+00
  45   45   19     Cs   55  --   2.65333236E+02  2.22023800E+02  3.82621756E+00  8.11881712E+00
  46   46   20     Cs   55  --   2.66112583E+02  1.84533041E+02 -5.82719273E+00  8.11951199E+00
  47   47   15     Cs   55  --   2.65981192E+02  5.40869323E+01 -3.43817230E+00  8.11736494E+00
  48   48   16     Cs   55  --   2.61607017E+02  5.40393213E+01 -1.91640984E+00  8.12431090E+00
  49   49   17     Cs   55  --   2.66770664E+02  5.41457763E+01 -4.18983310E-01  8.11869148E+00
  50   50   18     Cs   55  --   2.68467074E+02  5.69945901E+01 -2.14549318E+00  8.11161829E+00
  51   51   19     Cs   55  --   2.65333236E+02  2.22023800E+02  3.82621756E+00  8.11881712E+00
  52   52   20     Cs   55  --   2.66112583E+02  1.84533041E+02 -5.82719272E+00  8.11951199E+00
  53   53   21     Eu   63  --   1.28338218E+02  7.24721147E+01 -1.06658776E+00  1.53016822E+01
  54   54   21     Eu   63  --   1.28338218E+02  7.24721147E+01 -1.06658776E+00  1.53016822E+01
  55   55   22     Hg   80  --   1.38562056E+02  8.80401198E+01  4.37619645E+00  1.91379995E+01
  56   56   23     Hg   80  --   1.32471432E+02  8.41310872E+01  1.46892559E+00  1.90715999E+01
  57   57   22     Hg   80  --   1.38562056E+02  8.80401198E+01  4.37619645E+00  1.91379995E+01
  58   58   23     Hg   80  --   1.32471432E+02  8.41310872E+01  1.46892559E+00  1.90715999E+01
  59   59   24     Pb   82  --   1.56139202E+02  1.25762695E+02  5.04139129E+00  1.46722462E+01
  60   60   24     Pb   82  --   1.56139202E+02  1.25762695E+02  5.04139129E+00  1.46722462E+01
------------------------------------------------------------------------------------------------
  Sum                            1.29135532E+04  2.78742709E+03 -1.74583903E-10  5.45999972E+02
```

critic2 took 11.4 s, reading the grids included, with 16 threads (Intel(R) Xeon(R) Processor).

The error bar is the size of the change in each element's mean. It covers the settings, but neither the functional nor the choice of how to divide space.

| Element | First run (e) | Lighter settings (e) | ± |
| --- | --- | --- | --- |
| Cs | +0.881 | +0.882 | 0.001 |
| Sr | +1.609 | +1.610 | 0.001 |
| Ca | +1.581 | +1.580 | 0.001 |
| Eu | +1.678 | +1.698 | 0.021 |
| Hg | +0.898 | +0.895 | 0.002 |
| Pb | +1.323 | +1.328 | 0.005 |
| Cl | -0.737 | -0.739 | 0.001 |

Hirshfeld's rule divides space otherwise. It shares the density at each point among the atoms in proportion to their free, neutral densities, and usually gives smaller charges. Here it was applied to the smooth valence density of the first run.

```
* Integrated atomic properties
# Integrable properties 1 to 4
# Id   cp   ncp   Name  Z   mult     Volume            Pop             Lap          electrons
  1    1    1      Cl   17  --   1.69980605E+02  1.66306428E+01 -1.13959701E+00  7.22785372E+00
  2    2    2      Cl   17  --   1.63787608E+02  1.67245563E+01 -1.38377264E+00  7.19666652E+00
  3    3    3      Cl   17  --   1.57648553E+02  1.67789074E+01 -1.49823363E+00  7.17472037E+00
  4    4    4      Cl   17  --   1.60857277E+02  1.71268371E+01 -8.77659702E-01  7.22442263E+00
  5    5    5      Cl   17  --   1.69702686E+02  1.91872912E+01 -1.02563353E+00  7.20864995E+00
  6    6    6      Cl   17  --   1.62973688E+02  2.15611521E+01 -1.52396482E+00  7.18835839E+00
  7    7    7      Cl   17  --   1.64770586E+02  1.68915681E+01 -1.45175482E+00  7.21128898E+00
  8    8    1      Cl   17  --   1.69980605E+02  1.66306426E+01 -1.13959713E+00  7.22785341E+00
  9    9    8      Cl   17  --   1.61757194E+02  1.71081363E+01 -8.68645131E-01  7.21823322E+00
  10   10   3      Cl   17  --   1.57648553E+02  1.67789079E+01 -1.49823337E+00  7.17472020E+00
  11   11   9      Cl   17  --   1.65481756E+02  2.06893401E+01 -1.54830207E+00  7.18997936E+00
  12   12   10     Cl   17  --   1.71149908E+02  1.71013825E+01 -1.02051698E+00  7.21782021E+00
  13   13   2      Cl   17  --   1.63787608E+02  1.67245561E+01 -1.38377270E+00  7.19666688E+00
  14   14   7      Cl   17  --   1.64770586E+02  1.68915671E+01 -1.45175525E+00  7.21128897E+00
  15   15   4      Cl   17  --   1.60857277E+02  1.71268377E+01 -8.77659595E-01  7.22442241E+00
  16   16   8      Cl   17  --   1.61757194E+02  1.71081359E+01 -8.68645111E-01  7.21823336E+00
  17   17   11     Cl   17  --   1.67739671E+02  1.98991539E+01 -1.20444500E+00  7.22138145E+00
  18   18   12     Cl   17  --   1.67492486E+02  1.85753261E+01 -1.19346222E+00  7.20273772E+00
  19   19   1      Cl   17  --   1.69980605E+02  1.66306416E+01 -1.13959732E+00  7.22785370E+00
  20   20   2      Cl   17  --   1.63787608E+02  1.67245563E+01 -1.38377261E+00  7.19666651E+00
  21   21   3      Cl   17  --   1.57648553E+02  1.67789078E+01 -1.49823348E+00  7.17472035E+00
  22   22   4      Cl   17  --   1.60857277E+02  1.71268377E+01 -8.77659614E-01  7.22442247E+00
  23   23   5      Cl   17  --   1.69702686E+02  1.91872933E+01 -1.02563375E+00  7.20864940E+00
  24   24   6      Cl   17  --   1.62973688E+02  2.15611959E+01 -1.52392670E+00  7.18837547E+00
  25   25   7      Cl   17  --   1.64770586E+02  1.68915677E+01 -1.45175509E+00  7.21128897E+00
  26   26   1      Cl   17  --   1.69980605E+02  1.66306420E+01 -1.13959722E+00  7.22785350E+00
  27   27   8      Cl   17  --   1.61757194E+02  1.71081362E+01 -8.68645090E-01  7.21823337E+00
  28   28   3      Cl   17  --   1.57648553E+02  1.67789072E+01 -1.49823368E+00  7.17472042E+00
  29   29   9      Cl   17  --   1.65481756E+02  2.06893399E+01 -1.54830212E+00  7.18997945E+00
  30   30   10     Cl   17  --   1.71149908E+02  1.71013866E+01 -1.02051716E+00  7.21782172E+00
  31   31   2      Cl   17  --   1.63787608E+02  1.67245559E+01 -1.38377238E+00  7.19666684E+00
  32   32   7      Cl   17  --   1.64770586E+02  1.68915670E+01 -1.45175528E+00  7.21128909E+00
  33   33   4      Cl   17  --   1.60857277E+02  1.71268373E+01 -8.77659658E-01  7.22442261E+00
  34   34   8      Cl   17  --   1.61757194E+02  1.71081355E+01 -8.68645264E-01  7.21823327E+00
  35   35   11     Cl   17  --   1.67739671E+02  1.98991173E+01 -1.20448870E+00  7.22137424E+00
  36   36   12     Cl   17  --   1.67492486E+02  1.85753248E+01 -1.19346259E+00  7.20273835E+00
  37   37   13     Ca   20  --   2.19254637E+02  1.95739479E+01  2.94865413E+00  9.76797975E+00
  38   38   13     Ca   20  --   2.19254637E+02  1.95739624E+01  2.94865987E+00  9.76797671E+00
  39   39   14     Sr   38  --   2.87925524E+02  5.39714623E+01  3.01935420E+00  9.70067748E+00
  40   40   14     Sr   38  --   2.87925524E+02  5.39714611E+01  3.01935319E+00  9.70067738E+00
  41   41   15     Cs   55  --   3.62620385E+02  5.44742805E+01  1.93571855E+00  8.79969323E+00
  42   42   16     Cs   55  --   3.37350681E+02  8.47001381E+01  1.58536662E+00  8.70551994E+00
  43   43   17     Cs   55  --   3.42947179E+02  9.70885983E+01  1.51968488E+00  8.68855827E+00
  44   44   18     Cs   55  --   3.66653773E+02  1.64854772E+02  1.90883930E+00  8.79400088E+00
  45   45   19     Cs   55  --   3.52673931E+02  5.44178025E+01  1.83102498E+00  8.76610103E+00
  46   46   20     Cs   55  --   3.52200556E+02  1.00875516E+02  1.77378571E+00  8.75683961E+00
  47   47   15     Cs   55  --   3.62620385E+02  5.44742805E+01  1.93571839E+00  8.79969324E+00
  48   48   16     Cs   55  --   3.37350681E+02  8.47001380E+01  1.58536641E+00  8.70552009E+00
  49   49   17     Cs   55  --   3.42947179E+02  9.70885982E+01  1.51968473E+00  8.68855836E+00
  50   50   18     Cs   55  --   3.66653773E+02  1.64854772E+02  1.90883929E+00  8.79400097E+00
  51   51   19     Cs   55  --   3.52673931E+02  5.44178026E+01  1.83102507E+00  8.76610113E+00
  52   52   20     Cs   55  --   3.52200556E+02  1.00875516E+02  1.77378565E+00  8.75683952E+00
  53   53   21     Eu   63  --   2.85823369E+02  6.48476168E+01  2.89871694E+00  1.66554334E+01
  54   54   21     Eu   63  --   2.85823369E+02  6.48444255E+01  2.89909074E+00  1.66551706E+01
  55   55   22     Hg   80  --   1.70862980E+02  4.66673360E+02  3.53845680E-01  1.95490066E+01
  56   56   23     Hg   80  --   1.66463724E+02  9.25463438E+01  4.01809211E-01  1.95296449E+01
  57   57   22     Hg   80  --   1.70862980E+02  4.66673368E+02  3.53837403E-01  1.95490054E+01
  58   58   23     Hg   80  --   1.66463724E+02  9.25463445E+01  4.01808695E-01  1.95296444E+01
  59   59   24     Pb   82  --   2.49855992E+02  9.20240062E+01  1.77866916E+00  1.55513722E+01
  60   60   24     Pb   82  --   2.49855992E+02  9.20240059E+01  1.77866964E+00  1.55513725E+01
------------------------------------------------------------------------------------------------
  Sum                            1.29135532E+04  3.33116241E+03 -2.56136978E-09  5.45999995E+02
```

critic2 took 44.7 s, reading the grids included, with 16 threads (Intel(R) Xeon(R) Processor).

| Element | Valence | Mean N | Hirshfeld charge (e) | Bader charge (e) |
| --- | --- | --- | --- | --- |
| Cs | 9 | 8.752 | +0.248 | +0.881 |
| Sr | 10 | 9.701 | +0.299 | +1.609 |
| Ca | 10 | 9.768 | +0.232 | +1.581 |
| Eu | 17 | 16.655 | +0.345 | +1.678 |
| Hg | 20 | 19.539 | +0.461 | +0.898 |
| Pb | 16 | 15.551 | +0.449 | +1.323 |
| Cl | 7 | 7.208 | -0.208 | -0.737 |

The nominal charges are oxidation states that were assumed with the composition, and not calculated, so they need not be this structure's. Against them the mean Bader charges are Cs +0.88 for +1 (88%), Sr +1.61 for +2 (80%), Ca +1.58 for +2 (79%), Eu +1.68 for +2 (84%), Hg +0.90 for +2 (45%), Pb +1.32 for +2 (66%) and Cl -0.74 for -1 (74%).

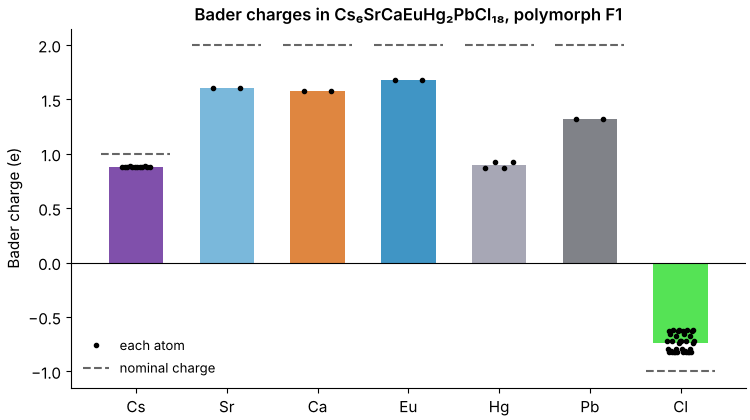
Ordering F1-1 (P4bm). The Bader charge of each atom (dots) and each element's mean (bars), with the assumed nominal charges (dashed).

Neighbours are pairs with no third atom in the sphere that they span, and within 1.2 times either atom's nearest distance, with each distance scaled by the two covalent radii. A contact with under a fifth of the density of the densest one between the same elements is left out, as is one whose line dips twice. Along each pair's straight line the density of all electrons was interpolated, and its least value found. That lies close to the bond critical point of an unbent bond. It is low where closed shells touch, and higher where electrons are shared. Its place divides the distance into two radii.

| Pair | Distance (Å) | In the cell | Least density (e/Å³) | First radius (Å) | Second radius (Å) |
| --- | --- | --- | --- | --- | --- |
| Hg2–Cl5 | 2.633 | 2 | 0.351 | 1.32 | 1.32 |
| Hg1–Cl10 | 2.663 | 2 | 0.328 | 1.33 | 1.33 |
| Hg2–Cl12 | 2.672 | 2 | 0.323 | 1.34 | 1.34 |
| Hg2–Cl4 | 2.684 | 8 | 0.312 | 1.34 | 1.34 |
| Hg1–Cl8 | 2.686 | 8 | 0.313 | 1.34 | 1.34 |
| Hg1–Cl11 | 2.833 | 2 | 0.232 | 1.42 | 1.42 |
| Eu–Cl11 | 2.724 | 2 | 0.283 | 1.36 | 1.36 |
| Eu–Cl2 | 2.791 | 8 | 0.244 | 1.37 | 1.42 |
| Eu–Cl6 | 2.817 | 2 | 0.228 | 1.38 | 1.44 |
| Pb–Cl1 | 2.818 | 8 | 0.256 | 1.41 | 1.41 |
| Pb–Cl10 | 2.854 | 2 | 0.235 | 1.43 | 1.43 |
| Pb–Cl5 | 2.862 | 2 | 0.230 | 1.43 | 1.43 |
| Ca–Cl9 | 2.667 | 2 | 0.219 | 1.23 | 1.44 |
| Ca–Cl3 | 2.684 | 8 | 0.207 | 1.23 | 1.45 |
| Ca–Cl6 | 2.736 | 2 | 0.187 | 1.26 | 1.48 |
| Sr–Cl7 | 2.812 | 8 | 0.206 | 1.35 | 1.46 |
| Sr–Cl12 | 2.841 | 2 | 0.187 | 1.36 | 1.48 |
| Sr–Cl9 | 2.912 | 2 | 0.163 | 1.40 | 1.51 |
| Cs3–Cl7 | 3.447 | 4 | 0.079 | 1.76 | 1.69 |
| Cs4–Cl1 | 3.516 | 4 | 0.069 | 1.79 | 1.72 |
| Cs2–Cl2 | 3.519 | 4 | 0.068 | 1.79 | 1.72 |
| Cs1–Cl1 | 3.540 | 4 | 0.066 | 1.81 | 1.73 |
| Cs5–Cl8 | 3.579 | 8 | 0.061 | 1.83 | 1.75 |
| Cs6–Cl7 | 3.615 | 4 | 0.057 | 1.84 | 1.77 |
| Cs6–Cl4 | 3.630 | 4 | 0.056 | 1.85 | 1.78 |
| Cs2–Cl3 | 3.632 | 4 | 0.056 | 1.85 | 1.78 |
| Cs6–Cl4 | 3.632 | 4 | 0.055 | 1.85 | 1.78 |
| Cs1–Cl4 | 3.671 | 4 | 0.051 | 1.87 | 1.80 |
| Cs2–Cl3 | 3.673 | 4 | 0.052 | 1.87 | 1.80 |
| Cs1–Cl4 | 3.674 | 4 | 0.051 | 1.87 | 1.80 |
| Cs5–Cl2 | 3.691 | 4 | 0.049 | 1.88 | 1.81 |
| Cs4–Cl8 | 3.734 | 8 | 0.046 | 1.90 | 1.83 |
| Cs3–Cl3 | 3.759 | 4 | 0.044 | 1.92 | 1.84 |
| Cs3–Cl9 | 3.796 | 8 | 0.041 | 1.94 | 1.86 |
| Cs1–Cl5 | 3.798 | 8 | 0.040 | 1.94 | 1.86 |
| Cs3–Cl3 | 3.798 | 4 | 0.041 | 1.94 | 1.86 |
| Cs4–Cl10 | 3.799 | 8 | 0.040 | 1.94 | 1.86 |
| Cs2–Cl6 | 3.800 | 8 | 0.041 | 1.94 | 1.86 |
| Cs6–Cl12 | 3.801 | 8 | 0.040 | 1.94 | 1.86 |
| Cs5–Cl11 | 3.812 | 8 | 0.039 | 1.94 | 1.87 |
| Cs1–Hg2 | 4.535 | 8 | 0.020 | 2.18 | 2.36 |
| Cs4–Hg1 | 4.540 | 8 | 0.019 | 2.22 | 2.32 |

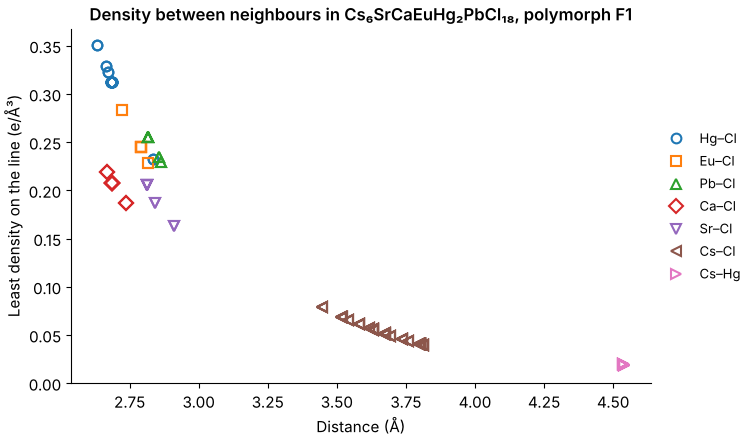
Ordering F1-1 (P4bm). The least electron density on the straight line between each pair of neighbours, against their distance.

This is the density in e/Å³ along the densest contact of each pair of elements, against the share of the way from the first atom to the second.

| Share | Hg–Cl, 2.63 Å | Eu–Cl, 2.72 Å | Pb–Cl, 2.82 Å | Ca–Cl, 2.67 Å | Sr–Cl, 2.81 Å | Cs–Cl, 3.45 Å | Cs–Hg, 4.54 Å |
| --- | --- | --- | --- | --- | --- | --- | --- |
| 0.15 | 26 | 24.5 | 22.3 | 6.08 | 9.56 | 9.4 | 2.69 |
| 0.20 | 11.4 | 7 | 9.38 | 4.16 | 3.7 | 2.57 | 1.1 |
| 0.25 | 5.2 | 3.37 | 3.8 | 2.28 | 2.19 | 1.28 | 0.499 |
| 0.30 | 2.34 | 1.82 | 1.62 | 1.11 | 1.21 | 0.714 | 0.205 |
| 0.35 | 1.13 | 0.957 | 0.781 | 0.534 | 0.629 | 0.376 | 0.0819 |
| 0.40 | 0.614 | 0.52 | 0.434 | 0.292 | 0.339 | 0.195 | 0.0359 |
| 0.45 | 0.405 | 0.328 | 0.292 | 0.221 | 0.223 | 0.108 | 0.0216 |
| 0.50 | 0.351 | 0.283 | 0.256 | 0.243 | 0.21 | 0.0796 | 0.0201 |
| 0.55 | 0.395 | 0.335 | 0.295 | 0.333 | 0.271 | 0.0913 | 0.0254 |
| 0.60 | 0.527 | 0.474 | 0.41 | 0.499 | 0.406 | 0.145 | 0.0386 |
| 0.65 | 0.765 | 0.716 | 0.625 | 0.764 | 0.64 | 0.261 | 0.0688 |
| 0.70 | 1.12 | 1.08 | 0.971 | 1.15 | 1 | 0.49 | 0.146 |
| 0.75 | 1.57 | 1.56 | 1.45 | 1.63 | 1.5 | 0.898 | 0.376 |
| 0.80 | 2.04 | 2.04 | 1.95 | 2.1 | 2 | 1.51 | 1.19 |
| 0.85 | 4.19 | 3.71 | 3.28 | 4.04 | 3.34 | 2.16 | 4.51 |

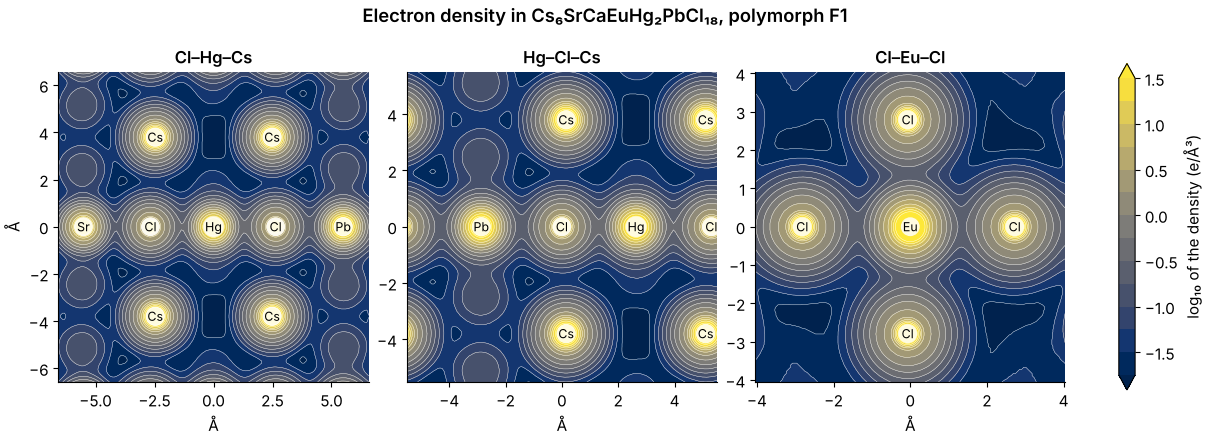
Ordering F1-1 (P4bm). The density of all electrons in planes through Cl–Hg–Cs, Hg–Cl–Cs and Cl–Eu–Cl, with contours a quarter of a decade apart. Atoms within 0.35 Å of a plane are labelled.

The electron localisation function, ELF, is near 1 where electrons pair, 0.5 in a uniform gas, and near 0 between closed shells. It was found from the smooth valence orbitals, as the mean of the two spins', on a grid of 48×48×200 points, so it is only qualitative near a nucleus, and means nothing inside the cores. These are its values along the same lines.

| Share | Hg–Cl | Eu–Cl | Pb–Cl | Ca–Cl | Sr–Cl | Cs–Cl | Cs–Hg |
| --- | --- | --- | --- | --- | --- | --- | --- |
| 0.25 | 0.56 | 0.78 | 0.21 | 0.86 | 0.89 | 0.91 | 0.87 |
| 0.30 | 0.47 | 0.73 | 0.36 | 0.75 | 0.85 | 0.89 | 0.73 |
| 0.35 | 0.36 | 0.60 | 0.42 | 0.45 | 0.65 | 0.80 | 0.34 |
| 0.40 | 0.24 | 0.35 | 0.32 | 0.13 | 0.29 | 0.52 | 0.04 |
| 0.45 | 0.17 | 0.13 | 0.19 | 0.07 | 0.10 | 0.13 | 0.01 |
| 0.50 | 0.21 | 0.14 | 0.19 | 0.24 | 0.12 | 0.04 | 0.01 |
| 0.55 | 0.38 | 0.35 | 0.35 | 0.55 | 0.39 | 0.10 | 0.02 |
| 0.60 | 0.64 | 0.65 | 0.62 | 0.80 | 0.71 | 0.42 | 0.04 |
| 0.65 | 0.79 | 0.82 | 0.79 | 0.86 | 0.84 | 0.73 | 0.08 |
| 0.70 | 0.84 | 0.85 | 0.85 | 0.87 | 0.87 | 0.84 | 0.16 |
| 0.75 | 0.83 | 0.85 | 0.86 | 0.86 | 0.87 | 0.88 | 0.26 |

| Pair | Mean ELF where the density is least |
| --- | --- |
| Hg–Cl | 0.18 |
| Eu–Cl | 0.11 |
| Pb–Cl | 0.19 |
| Ca–Cl | 0.08 |
| Sr–Cl | 0.08 |
| Cs–Cl | 0.03 |
| Cs–Hg | 0.01 |

Its maxima above 0.6 that lie over 0.45 Å from every nucleus mark bonding pairs, lone pairs, or the closed outer shell of an anion or a cation. One this close to a heavy atom can lie inside its core. In a void with almost no density the function is unreliable. Those over 0.5 Å beyond the nearest atom's covalent radius aren't listed. This is the highest beside each site.

| Nearest site | ELF | Fractional position | Distance (Å) | Next nearest | Its distance (Å) |
| --- | --- | --- | --- | --- | --- |
| Cs3 | 0.91 | 0.438 0.917 0.260 | 0.92 | Cl7 | 3.10 |
| Cs4 | 0.91 | 0.438 0.062 0.740 | 0.90 | Cl1 | 3.09 |
| Cs1 | 0.91 | 0.083 0.562 0.590 | 0.91 | Cl1 | 3.20 |
| Cs5 | 0.91 | 0.500 0.000 0.880 | 0.92 | Cl8 | 3.05 |
| Cs6 | 0.91 | 0.000 0.500 0.455 | 0.92 | Cl4 | 3.09 |
| Cs2 | 0.91 | 0.583 0.042 0.075 | 0.89 | Cl2 | 3.02 |
| Cl8 | 0.90 | 0.208 0.708 0.855 | 0.76 | Hg1 | 2.81 |
| Cl4 | 0.89 | 0.292 0.792 0.520 | 0.78 | Hg2 | 2.79 |
| Cl5 | 0.89 | 0.000 0.104 0.585 | 0.80 | Pb | 2.84 |
| Cl10 | 0.89 | 0.896 0.000 0.750 | 0.80 | Pb | 2.86 |
| Cl1 | 0.89 | 0.375 0.875 0.650 | 0.76 | Cs1 | 2.79 |
| Sr | 0.89 | 0.938 0.021 0.350 | 0.69 | Cl12 | 2.42 |
| Cl12 | 0.89 | 0.500 0.396 0.420 | 0.79 | Hg2 | 2.83 |
| Cl7 | 0.89 | 0.104 0.604 0.325 | 0.78 | Cs3 | 2.85 |
| Cl2 | 0.89 | 0.896 0.375 0.015 | 0.81 | Cs2 | 2.82 |

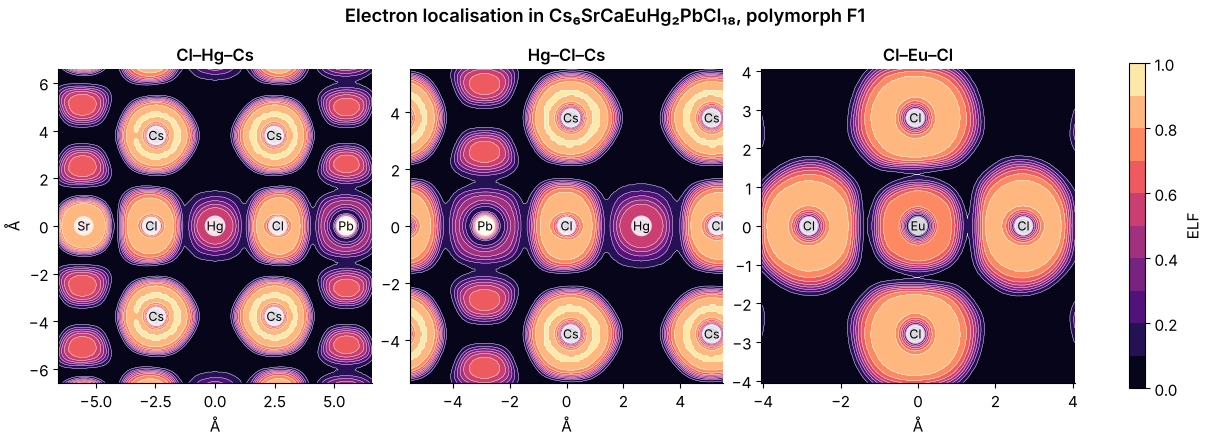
Ordering F1-1 (P4bm). The electron localisation function of the valence electrons in planes through Cl–Hg–Cs, Hg–Cl–Cs and Cl–Eu–Cl. Atoms within 0.35 Å of a plane are labelled, and values inside their cores mean nothing. Any specks or ragged edges where the density is low are numerical noise.

VASP averages an electron's electrostatic energy in the smooth density over a small sphere round each nucleus. Between atoms of one element, a lower energy tends to bind the core electrons more tightly. It isn't a core level, which also feels exchange and correlation, and the true shape of the atom's own shells inside its sphere. So calculated core levels can split by more or less. These are VASP's values in eV, with the atoms in order of atomic number.

```
 average (electrostatic) potential at core
       1-150.8076       2-150.9475       3-151.2211       4-151.2518       5-151.2313
       6-151.0855       7-150.6893       8-150.8076       9-151.3078      10-151.2211
      11-151.0243      12-151.1490      13-150.9475      14-150.6893      15-151.2518
      16-151.3078      17-151.0054      18-151.1223      19-150.8076      20-150.9475
      21-151.2211      22-151.2518      23-151.2313      24-151.0848      25-150.6893
      26-150.8076      27-151.3078      28-151.2211      29-151.0243      30-151.1490
      31-150.9475      32-150.6893      33-151.2518      34-151.3078      35-151.0061
      36-151.1223      37-101.3883      38-101.3883      39 -62.7054      40 -62.7054
      41 -75.4888      42 -75.6776      43 -75.6875      44 -75.5236      45 -75.5385
      46 -75.5323      47 -75.4888      48 -75.6776      49 -75.6875      50 -75.5236
      51 -75.5385      52 -75.5323      53 -93.1039      54 -93.1093      55 -98.3419
      56 -98.4468      57 -98.3420      58 -98.4468      59 -58.9302      60 -58.9302
```

| Site | Energy at the core (eV) | Below the element's mean (eV) | Madelung potential of the Bader charges (V) | Of the nominal charges (V) |
| --- | --- | --- | --- | --- |
| Cs1 | -75.489 | -0.09 | -6.48 | -6.06 |
| Cs2 | -75.678 | +0.10 | -5.72 | -9.12 |
| Cs3 | -75.688 | +0.11 | -5.80 | -7.95 |
| Cs4 | -75.524 | -0.05 | -6.56 | -6.15 |
| Cs5 | -75.538 | -0.04 | -6.33 | -7.76 |
| Cs6 | -75.532 | -0.04 | -6.33 | -6.56 |
| Sr | -62.705 | 0.00 | -12.44 | -15.87 |
| Ca | -101.388 | 0.00 | -12.44 | -17.49 |
| Eu | -93.107 | 0.00 | -12.78 | -17.84 |
| Hg1 | -98.342 | -0.05 | -8.76 | -15.53 |
| Hg2 | -98.447 | +0.05 | -9.16 | -15.25 |
| Pb | -58.930 | 0.00 | -11.03 | -14.76 |
| Cl1 | -150.808 | -0.25 | +5.39 | +9.06 |
| Cl2 | -150.947 | -0.11 | +7.12 | +6.30 |
| Cl3 | -151.221 | +0.16 | +7.92 | +7.80 |
| Cl4 | -151.252 | +0.19 | +4.68 | +10.19 |
| Cl5 | -151.231 | +0.17 | +5.02 | +9.88 |
| Cl6 | -151.085 | +0.03 | +7.50 | +6.62 |
| Cl7 | -150.689 | -0.37 | +6.93 | +7.97 |
| Cl8 | -151.308 | +0.25 | +4.46 | +9.71 |
| Cl9 | -151.024 | -0.04 | +7.47 | +7.87 |
| Cl10 | -151.149 | +0.09 | +4.95 | +9.74 |
| Cl11 | -151.006 | -0.05 | +5.95 | +7.78 |
| Cl12 | -151.122 | +0.06 | +5.75 | +9.26 |

The Madelung potentials are Ewald sums over point charges at the other nuclei. A higher one binds electrons more tightly, but it leaves out the atom's own charge and the shapes of its neighbours, so it need not follow small shifts. Their energy, E = ½ Σ qV, is -3.45 eV per atom with the Bader charges and -6.50 with the nominal ones.

Ordering F1-441 (P1) is left out, because it ran out of time.
